# Thermal conductivity of the lattice: KTl2Zn12Ag6Au3F36, polymorph F1-3

The DFT runs are in VASP (r²SCAN+rVV10).

The nominal charges in KTl2Zn12Ag6Au3F36 are K +1, Tl +1, Zn +2, Ag +1, Au +1 and F -1.

The phonons here are calculated in the learned interatomic potential that was used for the structure search.

Phonons carry heat in two ways. Each mode travels as a particle until it is scattered, which gives κ = Σ c·v·v·τ/V from its heat capacity c, group velocity v and lifetime τ. Where branches lie closer together than their widths, heat also passes between them like a wave. That second part, the coherence, comes from the terms of the Green–Kubo formula that join two different branches at one wave vector, each weighted by a Lorentzian of their difference in frequency with the sum of their widths. It is negligible in simple crystals, but its share grows with temperature, and it can dominate in large or soft cells. Both need the modes' widths, and so the cubic part of the energy.

## Polymorph F1-3

The structure (60 atoms in the primitive cell) is at rest in the potential, and its harmonic constants come from a supercell of 3120 atoms.

### How anharmonic it is

Six supercells were drawn at each temperature from the harmonic phonons' own distribution of displacements, with zero-point motion and without modes under 0.3 THz. The measure is the rms of the force that the harmonic constants miss, over the rms of the whole force. The test's supercell is smaller than the phonons', and has harmonic constants of its own. Perturbation theory is taken here to be rough where that passes 0.4.

| T (K) | All atoms | F | K | Zn | Ag | Au | Tl |
| --- | --- | --- | --- | --- | --- | --- | --- |
| 100 | 0.236 | 0.221 | 0.203 | 0.265 | 0.393 | 0.155 | 0.278 |
| 300 | 0.407 | 0.386 | 0.334 | 0.343 | 0.710 | 0.252 | 0.445 |
| 600 | 0.702 | 0.683 | 0.391 | 0.460 | 0.930 | 0.336 | 0.610 |

### Third-order force constants

Each atom of the primitive cell was moved by ±0.03 Å along each axis, together with each atom within 5.05 Å of it, in a supercell of 180 atoms. That took 89,280 supercells. From the force F on a third atom, Φ = −[F(+,+) − F(+,−) − F(−,+) + F(−,−)]/(4h²), where h is the step. The constants were kept for the 49,164 ordered sets of three atoms, the first in the primitive cell, that all lie within that range of one another. They should not depend on the order of the three, and averaging over the orders changed them by 1.82%. They should also sum to zero over any one atom, since moving the whole crystal costs nothing. The cut-off breaks that rule slightly, and restoring it changed them by 1.11%.

### Widths

A mode decays into two others, or merges with one, at a rate given by the golden rule, and its width is that rate over 2π. The sum runs over a mesh of 60 wave vectors, of which 31 are distinct, with tetrahedra for the conservation of energy. Natural isotopes add a width that doesn't depend on temperature. Widths here are full widths in THz, and a lifetime is τ = 1/(2π × width). These are the optical modes at Γ. The rule fails for a mode that is wider than its frequency, and overstates the isotopes' width in a flat branch. No separate long-range electric term is added to the phonons, so the splitting of longitudinal from transverse optical modes is missing at Γ and rough near it.

| Mode | THz | Width at 100 K | 300 K | 600 K | From isotopes | Lifetime at 300 K (ps) |
| --- | --- | --- | --- | --- | --- | --- |
| 4 | 0.59 | 0.1269 | 0.3910 | overdamped | 0.0000 | 0.407 |
| 5 | 0.68 | 0.4477 | overdamped | overdamped | 0.0000 | overdamped |
| 6 | 0.73 | overdamped | overdamped | overdamped | 0.0000 | overdamped |
| 7 | 0.81 | overdamped | overdamped | overdamped | 0.0001 | overdamped |
| 8 | 0.92 | overdamped | overdamped | overdamped | 0.0001 | overdamped |
| 9 | 1.05 | 0.0994 | 0.3041 | 0.6098 | 0.0001 | 0.523 |
| 10 | 1.11 | 0.0989 | 0.3035 | 0.6089 | 0.0001 | 0.524 |
| 11 | 1.16 | 0.2130 | 0.6452 | overdamped | 0.0000 | 0.247 |
| 12 | 1.35 | 0.0443 | 0.1437 | 0.2902 | 0.0001 | 1.11 |
| 13 | 1.38 | 0.0568 | 0.1822 | 0.3675 | 0.0001 | 0.873 |
| 14 | 1.50 | 0.2333 | 0.7154 | 1.4351 | 0.0001 | 0.222 |
| 15 | 1.56 | 0.0861 | 0.2753 | 0.5551 | 0.0007 | 0.577 |
| 16 | 1.59 | 0.1475 | 0.4586 | 0.9213 | 0.0002 | 0.347 |
| 17 | 1.63 | 0.1314 | 0.4044 | 0.8118 | 0.0002 | 0.393 |
| 18 | 1.67 | 0.1246 | 0.3930 | 0.7909 | 0.0002 | 0.405 |
| 19 | 1.69 | 0.0369 | 0.1201 | 0.2427 | 0.0002 | 1.32 |
| 20 | 1.71 | 0.0398 | 0.1308 | 0.2646 | 0.0003 | 1.21 |
| 21 | 1.80 | 0.0357 | 0.1139 | 0.2301 | 0.0001 | 1.40 |
| 22 | 1.83 | 0.0638 | 0.1989 | 0.4002 | 0.0000 | 0.800 |
| 23 | 1.89 | 0.0260 | 0.0877 | 0.1781 | 0.0000 | 1.81 |
| 24 | 1.94 | 0.0547 | 0.1862 | 0.3784 | 0.0005 | 0.853 |
| 25 | 1.99 | 0.0242 | 0.0820 | 0.1666 | 0.0001 | 1.94 |
| 26 | 2.06 | 0.0750 | 0.2436 | 0.4923 | 0.0003 | 0.653 |
| 27 | 2.10 | 0.0625 | 0.2027 | 0.4096 | 0.0002 | 0.785 |
| 28 | 2.15 | 0.0521 | 0.1700 | 0.3443 | 0.0001 | 0.935 |
| 29 | 2.17 | 0.0351 | 0.1171 | 0.2375 | 0.0001 | 1.36 |
| 30 | 2.18 | 0.0578 | 0.1879 | 0.3803 | 0.0001 | 0.846 |
| 31 | 2.27 | 0.0646 | 0.2109 | 0.4267 | 0.0003 | 0.754 |
| 32 | 2.42 | 0.0906 | 0.2927 | 0.5915 | 0.0004 | 0.543 |
| 33 | 2.46 | 0.1032 | 0.3309 | 0.6680 | 0.0004 | 0.480 |
| 34 | 2.66 | 0.1017 | 0.3284 | 0.6638 | 0.0004 | 0.484 |
| 35 | 2.68 | 0.0449 | 0.1528 | 0.3117 | 0.0003 | 1.04 |
| 36 | 2.73 | 0.0733 | 0.2511 | 0.5117 | 0.0006 | 0.632 |
| 37 | 2.80 | 0.0877 | 0.2812 | 0.5687 | 0.0004 | 0.565 |
| 38 | 2.90 | 0.0788 | 0.2633 | 0.5354 | 0.0007 | 0.603 |
| 39 | 3.04 | 0.0536 | 0.1838 | 0.3752 | 0.0008 | 0.862 |
| 40 | 3.07 | 0.0583 | 0.1918 | 0.3894 | 0.0006 | 0.827 |
| 41 | 3.20 | 0.0966 | 0.3285 | 0.6695 | 0.0014 | 0.482 |
| 42 | 3.21 | 0.1174 | 0.3667 | 0.7393 | 0.0018 | 0.432 |
| 43 | 3.27 | 0.0765 | 0.2567 | 0.5230 | 0.0019 | 0.615 |
| 44 | 3.28 | 0.0630 | 0.2158 | 0.4412 | 0.0033 | 0.726 |
| 45 | 3.34 | 0.0512 | 0.1863 | 0.3846 | 0.0031 | 0.841 |
| 46 | 3.39 | 0.0612 | 0.2153 | 0.4421 | 0.0034 | 0.728 |
| 47 | 3.41 | 0.0783 | 0.2623 | 0.5346 | 0.0035 | 0.599 |
| 48 | 3.44 | 0.0974 | 0.3159 | 0.6403 | 0.0023 | 0.500 |
| 49 | 3.46 | 0.0666 | 0.2277 | 0.4659 | 0.0029 | 0.690 |
| 50 | 3.57 | 0.1225 | 0.3842 | 0.7745 | 0.0030 | 0.411 |
| 51 | 3.64 | 0.1127 | 0.3677 | 0.7456 | 0.0019 | 0.431 |
| 52 | 3.71 | 0.1465 | 0.4809 | 0.9754 | 0.0008 | 0.330 |
| 53 | 3.73 | 0.1380 | 0.4485 | 0.9083 | 0.0010 | 0.354 |
| 54 | 3.75 | 0.1029 | 0.3343 | 0.6771 | 0.0007 | 0.475 |
| 55 | 3.80 | 0.0929 | 0.3140 | 0.6396 | 0.0007 | 0.506 |
| 56 | 3.95 | 0.1002 | 0.3347 | 0.6816 | 0.0009 | 0.474 |
| 57 | 3.97 | 0.1485 | 0.4820 | 0.9767 | 0.0006 | 0.330 |
| 58 | 4.02 | 0.0926 | 0.3198 | 0.6538 | 0.0013 | 0.496 |
| 59 | 4.09 | 0.0784 | 0.2698 | 0.5518 | 0.0012 | 0.587 |
| 60 | 4.11 | 0.1217 | 0.4005 | 0.8135 | 0.0011 | 0.396 |
| 61 | 4.18 | 0.0792 | 0.2691 | 0.5492 | 0.0011 | 0.589 |
| 62 | 4.22 | 0.0826 | 0.2796 | 0.5712 | 0.0012 | 0.567 |
| 63 | 4.24 | 0.0945 | 0.3172 | 0.6464 | 0.0011 | 0.500 |
| 64 | 4.36 | 0.1593 | 0.5165 | 1.0472 | 0.0011 | 0.307 |
| 65 | 4.44 | 0.1890 | 0.6100 | 1.2349 | 0.0007 | 0.261 |
| 66 | 4.50 | 0.3247 | 1.0134 | 2.0413 | 0.0009 | 0.157 |
| 67 | 4.61 | 0.1338 | 0.4357 | 0.8841 | 0.0006 | 0.365 |
| 68 | 4.79 | 0.1105 | 0.3703 | 0.7547 | 0.0020 | 0.428 |
| 69 | 4.84 | 0.1953 | 0.6178 | 1.2486 | 0.0017 | 0.257 |
| 70 | 4.98 | 0.0854 | 0.2924 | 0.5980 | 0.0021 | 0.540 |
| 71 | 5.04 | 0.0876 | 0.2923 | 0.5959 | 0.0010 | 0.543 |
| 72 | 5.11 | 0.0917 | 0.3116 | 0.6371 | 0.0004 | 0.510 |
| 73 | 5.17 | 0.1358 | 0.4393 | 0.8915 | 0.0009 | 0.362 |
| 74 | 5.23 | 0.1144 | 0.3840 | 0.7831 | 0.0008 | 0.414 |
| 75 | 5.27 | 0.1056 | 0.3603 | 0.7374 | 0.0010 | 0.440 |
| 76 | 5.30 | 0.0876 | 0.3067 | 0.6294 | 0.0010 | 0.517 |
| 77 | 5.37 | 0.1009 | 0.3316 | 0.6743 | 0.0015 | 0.478 |
| 78 | 5.44 | 0.1033 | 0.3448 | 0.7026 | 0.0007 | 0.461 |
| 79 | 5.48 | 0.1440 | 0.4771 | 0.9718 | 0.0005 | 0.333 |
| 80 | 5.60 | 0.0930 | 0.3353 | 0.6923 | 0.0007 | 0.474 |
| 81 | 5.69 | 0.0983 | 0.3396 | 0.6971 | 0.0012 | 0.467 |
| 82 | 5.71 | 0.1048 | 0.3542 | 0.7250 | 0.0009 | 0.448 |
| 83 | 5.77 | 0.0732 | 0.2744 | 0.5706 | 0.0015 | 0.577 |
| 84 | 5.80 | 0.1184 | 0.3995 | 0.8184 | 0.0008 | 0.398 |
| 85 | 5.82 | 0.1060 | 0.3775 | 0.7793 | 0.0010 | 0.420 |
| 86 | 5.87 | 0.0964 | 0.3320 | 0.6818 | 0.0008 | 0.478 |
| 87 | 5.93 | 0.1229 | 0.4250 | 0.8735 | 0.0009 | 0.374 |
| 88 | 5.99 | 0.1135 | 0.3903 | 0.8010 | 0.0008 | 0.407 |
| 89 | 6.07 | 0.1348 | 0.4431 | 0.9024 | 0.0011 | 0.358 |
| 90 | 6.14 | 0.1191 | 0.4082 | 0.8374 | 0.0004 | 0.389 |
| 91 | 6.18 | 0.1267 | 0.4254 | 0.8702 | 0.0010 | 0.373 |
| 92 | 6.23 | 0.1154 | 0.3984 | 0.8192 | 0.0009 | 0.399 |
| 93 | 6.27 | 0.0958 | 0.4223 | 0.8982 | 0.0007 | 0.376 |
| 94 | 6.35 | 0.0717 | 0.2742 | 0.5725 | 0.0041 | 0.572 |
| 95 | 6.38 | 0.0883 | 0.3221 | 0.6677 | 0.0014 | 0.492 |
| 96 | 6.42 | 0.0687 | 0.2438 | 0.5034 | 0.0011 | 0.650 |
| 97 | 6.45 | 0.1316 | 0.5137 | 1.0773 | 0.0008 | 0.309 |
| 98 | 6.47 | 0.0983 | 0.3368 | 0.6920 | 0.0013 | 0.471 |
| 99 | 6.49 | 0.1547 | 0.5162 | 1.0560 | 0.0014 | 0.307 |
| 100 | 6.59 | 0.1876 | 0.6000 | 1.2184 | 0.0008 | 0.265 |
| 101 | 6.65 | 0.1061 | 0.3581 | 0.7341 | 0.0017 | 0.442 |
| 102 | 6.93 | 0.1557 | 0.5003 | 1.0182 | 0.0009 | 0.318 |
| 103 | 7.08 | 0.1149 | 0.3684 | 0.7507 | 0.0020 | 0.430 |
| 104 | 7.10 | 0.0955 | 0.3264 | 0.6723 | 0.0028 | 0.483 |
| 105 | 7.22 | 0.1354 | 0.4851 | 1.0090 | 0.0011 | 0.327 |
| 106 | 7.24 | 0.1094 | 0.3748 | 0.7732 | 0.0013 | 0.423 |
| 107 | 7.33 | 0.1081 | 0.3688 | 0.7600 | 0.0016 | 0.430 |
| 108 | 7.36 | 0.1224 | 0.4365 | 0.9059 | 0.0006 | 0.364 |
| 109 | 7.44 | 0.0920 | 0.3123 | 0.6422 | 0.0036 | 0.504 |
| 110 | 7.53 | 0.0856 | 0.2809 | 0.5741 | 0.0028 | 0.561 |
| 111 | 7.55 | 0.1063 | 0.3794 | 0.7862 | 0.0018 | 0.417 |
| 112 | 7.59 | 0.1023 | 0.3498 | 0.7204 | 0.0026 | 0.452 |
| 113 | 7.67 | 0.1116 | 0.4033 | 0.8367 | 0.0005 | 0.394 |
| 114 | 7.69 | 0.0927 | 0.3212 | 0.6627 | 0.0016 | 0.493 |
| 115 | 7.73 | 0.1036 | 0.4067 | 0.8531 | 0.0005 | 0.391 |
| 116 | 7.74 | 0.1138 | 0.4334 | 0.9064 | 0.0007 | 0.367 |
| 117 | 7.85 | 0.1455 | 0.5001 | 1.0313 | 0.0010 | 0.318 |
| 118 | 7.85 | 0.1294 | 0.4403 | 0.9076 | 0.0018 | 0.360 |
| 119 | 7.89 | 0.1396 | 0.4516 | 0.9215 | 0.0019 | 0.351 |
| 120 | 7.94 | 0.1340 | 0.4315 | 0.8816 | 0.0012 | 0.368 |
| 121 | 8.11 | 0.1717 | 0.5106 | 1.0276 | 0.0006 | 0.311 |
| 122 | 8.20 | 0.1640 | 0.4926 | 0.9959 | 0.0004 | 0.323 |
| 123 | 8.31 | 0.1655 | 0.5238 | 1.0649 | 0.0014 | 0.303 |
| 124 | 8.33 | 0.1831 | 0.5501 | 1.1104 | 0.0017 | 0.288 |
| 125 | 8.36 | 0.1673 | 0.5244 | 1.0647 | 0.0007 | 0.303 |
| 126 | 8.47 | 0.1574 | 0.5119 | 1.0453 | 0.0003 | 0.311 |
| 127 | 8.55 | 0.1647 | 0.5292 | 1.0789 | 0.0002 | 0.301 |
| 128 | 8.64 | 0.1806 | 0.5609 | 1.1370 | 0.0003 | 0.284 |
| 129 | 8.95 | 0.1697 | 0.4872 | 0.9766 | 0.0009 | 0.326 |
| 130 | 8.99 | 0.1817 | 0.5187 | 1.0391 | 0.0007 | 0.306 |
| 131 | 9.11 | 0.2103 | 0.5753 | 1.1438 | 0.0006 | 0.276 |
| 132 | 9.15 | 0.1593 | 0.4519 | 0.9028 | 0.0010 | 0.351 |
| 133 | 9.24 | 0.1573 | 0.4449 | 0.8888 | 0.0007 | 0.357 |
| 134 | 9.26 | 0.1934 | 0.5417 | 1.0834 | 0.0001 | 0.294 |
| 135 | 9.39 | 0.1535 | 0.4400 | 0.8800 | 0.0024 | 0.360 |
| 136 | 9.62 | 0.1727 | 0.4825 | 0.9619 | 0.0014 | 0.329 |
| 137 | 9.77 | 0.1827 | 0.5074 | 1.0124 | 0.0010 | 0.313 |
| 138 | 9.82 | 0.1666 | 0.4843 | 0.9709 | 0.0016 | 0.328 |
| 139 | 9.86 | 0.1912 | 0.5362 | 1.0699 | 0.0018 | 0.296 |
| 140 | 9.89 | 0.1629 | 0.4616 | 0.9226 | 0.0009 | 0.344 |
| 141 | 9.98 | 0.1525 | 0.4173 | 0.8315 | 0.0011 | 0.380 |
| 142 | 10.01 | 0.1706 | 0.4593 | 0.9125 | 0.0011 | 0.346 |
| 143 | 10.08 | 0.1557 | 0.4313 | 0.8606 | 0.0008 | 0.368 |
| 144 | 10.11 | 0.1765 | 0.4669 | 0.9249 | 0.0015 | 0.340 |
| 145 | 10.22 | 0.1794 | 0.4726 | 0.9349 | 0.0013 | 0.336 |
| 146 | 10.37 | 0.1999 | 0.5273 | 1.0433 | 0.0018 | 0.301 |
| 147 | 10.49 | 0.2097 | 0.5414 | 1.0681 | 0.0015 | 0.293 |
| 148 | 10.50 | 0.1788 | 0.4658 | 0.9204 | 0.0010 | 0.341 |
| 149 | 10.86 | 0.2623 | 0.6480 | 1.2695 | 0.0020 | 0.245 |
| 150 | 10.96 | 0.2914 | 0.7105 | 1.3892 | 0.0022 | 0.223 |
| 151 | 11.02 | 0.2989 | 0.7213 | 1.4081 | 0.0017 | 0.220 |
| 152 | 11.39 | 0.2466 | 0.5849 | 1.1379 | 0.0003 | 0.272 |
| 153 | 11.42 | 0.2197 | 0.5251 | 1.0233 | 0.0003 | 0.303 |
| 154 | 11.52 | 0.2672 | 0.6184 | 1.1987 | 0.0014 | 0.257 |
| 155 | 11.65 | 0.2782 | 0.6328 | 1.2230 | 0.0044 | 0.250 |
| 156 | 11.77 | 0.3203 | 0.7258 | 1.4015 | 0.0028 | 0.218 |
| 157 | 11.81 | 0.2904 | 0.6518 | 1.2567 | 0.0038 | 0.243 |
| 158 | 11.97 | 0.2805 | 0.6335 | 1.2230 | 0.0002 | 0.251 |
| 159 | 12.04 | 0.2900 | 0.6657 | 1.2883 | 0.0007 | 0.239 |
| 160 | 12.15 | 0.3033 | 0.6858 | 1.3240 | 0.0004 | 0.232 |
| 161 | 12.17 | 0.3004 | 0.6754 | 1.3028 | 0.0006 | 0.235 |
| 162 | 12.25 | 0.2683 | 0.6065 | 1.1708 | 0.0005 | 0.262 |
| 163 | 12.38 | 0.2523 | 0.5728 | 1.1070 | 0.0003 | 0.278 |
| 164 | 12.45 | 0.2834 | 0.6320 | 1.2173 | 0.0002 | 0.252 |
| 165 | 12.59 | 0.2391 | 0.5503 | 1.0656 | 0.0002 | 0.289 |
| 166 | 12.97 | 0.2833 | 0.5914 | 1.1261 | 0.0003 | 0.269 |
| 167 | 13.02 | 0.2619 | 0.5495 | 1.0470 | 0.0001 | 0.290 |
| 168 | 13.32 | 0.3011 | 0.6307 | 1.2016 | 0.0003 | 0.252 |
| 169 | 13.37 | 0.3324 | 0.6925 | 1.3182 | 0.0003 | 0.230 |
| 170 | 13.49 | 0.4396 | 0.8913 | 1.6889 | 0.0003 | 0.179 |
| 171 | 13.61 | 0.5588 | 1.1076 | 2.0896 | 0.0002 | 0.144 |
| 172 | 13.79 | 0.5719 | 1.1269 | 2.1234 | 0.0002 | 0.141 |
| 173 | 13.87 | 0.4294 | 0.8602 | 1.6254 | 0.0001 | 0.185 |
| 174 | 14.00 | 0.4188 | 0.8214 | 1.5461 | 0.0001 | 0.194 |
| 175 | 14.28 | 0.2914 | 0.5895 | 1.1144 | 0.0001 | 0.270 |
| 176 | 14.34 | 0.3002 | 0.5979 | 1.1272 | 0.0000 | 0.266 |
| 177 | 14.88 | 0.3322 | 0.6256 | 1.1669 | 0.0000 | 0.254 |
| 178 | 15.12 | 0.2015 | 0.3862 | 0.7223 | 0.0000 | 0.412 |
| 179 | 15.24 | 0.2078 | 0.4013 | 0.7513 | 0.0000 | 0.397 |
| 180 | 15.64 | 0.3269 | 0.6016 | 1.1160 | 0.0000 | 0.265 |

Over the whole mesh at 300 K, with the branches numbered by frequency and the means weighted by heat capacity:

| Branch | Mean THz | Heat capacity (kJ/(m³ K)) | Mean speed (km/s) | Mean width (THz) | Particle conductivity (mW/(m K)) |
| --- | --- | --- | --- | --- | --- |
| 1 | 0.43 | 15.7 | 0.998 | overdamped | 3.4 |
| 2 | 0.66 | 17.5 | 0.843 | overdamped | 1.5 |
| 3 | 0.77 | 17.5 | 0.869 | overdamped | 2.6 |
| 4 | 0.90 | 17.8 | 0.603 | overdamped | 1.1 |
| 5 | 0.97 | 17.8 | 0.527 | overdamped | 0.4 |
| 6 | 1.04 | 17.8 | 0.620 | 0.7978 | 1.0 |
| 7 | 1.10 | 17.8 | 0.690 | 0.5839 | 1.8 |
| 8 | 1.16 | 17.8 | 0.407 | 0.6583 | 0.6 |
| 9 | 1.25 | 17.7 | 0.594 | 0.3912 | 1.2 |
| 10 | 1.32 | 17.7 | 0.467 | 0.3605 | 0.8 |
| 11 | 1.37 | 17.7 | 0.426 | 0.3329 | 1.0 |
| 12 | 1.44 | 17.7 | 0.481 | 0.3448 | 1.0 |
| 13 | 1.51 | 17.7 | 0.405 | 0.3066 | 1.0 |
| 14 | 1.56 | 17.7 | 0.264 | 0.3912 | 0.4 |
| 15 | 1.61 | 17.7 | 0.380 | 0.2743 | 1.0 |
| 16 | 1.65 | 17.7 | 0.262 | 0.3164 | 0.4 |
| 17 | 1.69 | 17.7 | 0.272 | 0.2467 | 0.4 |
| 18 | 1.74 | 17.7 | 0.364 | 0.2457 | 0.7 |
| 19 | 1.79 | 17.7 | 0.382 | 0.2134 | 1.4 |
| 20 | 1.83 | 17.7 | 0.442 | 0.2064 | 1.9 |
| 21 | 1.88 | 17.7 | 0.408 | 0.2493 | 1.1 |
| 22 | 1.91 | 17.7 | 0.300 | 0.1395 | 0.8 |
| 23 | 1.95 | 17.7 | 0.388 | 0.1792 | 1.2 |
| 24 | 1.99 | 17.7 | 0.463 | 0.1863 | 1.6 |
| 25 | 2.06 | 17.6 | 0.441 | 0.2048 | 1.2 |
| 26 | 2.12 | 17.6 | 0.443 | 0.2069 | 1.4 |
| 27 | 2.17 | 17.6 | 0.401 | 0.2198 | 1.1 |
| 28 | 2.21 | 17.6 | 0.365 | 0.1640 | 1.2 |
| 29 | 2.27 | 17.6 | 0.445 | 0.2132 | 1.7 |
| 30 | 2.33 | 17.6 | 0.605 | 0.2098 | 3.0 |
| 31 | 2.40 | 17.6 | 0.599 | 0.2366 | 2.6 |
| 32 | 2.48 | 17.6 | 0.383 | 0.2461 | 0.8 |
| 33 | 2.54 | 17.6 | 0.447 | 0.2704 | 1.1 |
| 34 | 2.60 | 17.6 | 0.460 | 0.2392 | 1.2 |
| 35 | 2.67 | 17.5 | 0.466 | 0.2458 | 1.1 |
| 36 | 2.73 | 17.5 | 0.534 | 0.2323 | 1.8 |
| 37 | 2.82 | 17.5 | 0.561 | 0.2389 | 1.9 |
| 38 | 2.91 | 17.5 | 0.654 | 0.2426 | 2.5 |
| 39 | 2.97 | 17.5 | 0.814 | 0.2602 | 4.0 |
| 40 | 3.04 | 17.5 | 0.743 | 0.2614 | 2.9 |
| 41 | 3.11 | 17.4 | 0.687 | 0.2848 | 3.1 |
| 42 | 3.17 | 17.4 | 0.657 | 0.3004 | 1.9 |
| 43 | 3.23 | 17.4 | 0.556 | 0.3084 | 1.4 |
| 44 | 3.29 | 17.4 | 0.516 | 0.3217 | 1.3 |
| 45 | 3.34 | 17.4 | 0.389 | 0.2840 | 0.7 |
| 46 | 3.38 | 17.4 | 0.490 | 0.2642 | 1.8 |
| 47 | 3.43 | 17.4 | 0.363 | 0.2674 | 0.7 |
| 48 | 3.49 | 17.4 | 0.350 | 0.2895 | 0.7 |
| 49 | 3.54 | 17.3 | 0.389 | 0.2913 | 0.6 |
| 50 | 3.60 | 17.3 | 0.615 | 0.2819 | 2.3 |
| 51 | 3.67 | 17.3 | 0.451 | 0.3176 | 1.0 |
| 52 | 3.73 | 17.3 | 0.485 | 0.3647 | 0.7 |
| 53 | 3.81 | 17.3 | 0.510 | 0.3624 | 1.1 |
| 54 | 3.89 | 17.2 | 0.635 | 0.3643 | 1.8 |
| 55 | 3.94 | 17.2 | 0.428 | 0.3824 | 0.7 |
| 56 | 4.01 | 17.2 | 0.497 | 0.3803 | 0.9 |
| 57 | 4.07 | 17.2 | 0.469 | 0.4036 | 0.6 |
| 58 | 4.11 | 17.2 | 0.524 | 0.3553 | 0.9 |
| 59 | 4.17 | 17.2 | 0.569 | 0.3776 | 1.3 |
| 60 | 4.24 | 17.1 | 0.483 | 0.4315 | 0.7 |
| 61 | 4.30 | 17.1 | 0.510 | 0.3909 | 0.8 |
| 62 | 4.36 | 17.1 | 0.547 | 0.4080 | 1.3 |
| 63 | 4.41 | 17.1 | 0.476 | 0.4875 | 0.6 |
| 64 | 4.48 | 17.1 | 0.476 | 0.4426 | 0.6 |
| 65 | 4.54 | 17.0 | 0.506 | 0.5489 | 0.7 |
| 66 | 4.61 | 17.0 | 0.487 | 0.4450 | 0.9 |
| 67 | 4.70 | 17.0 | 0.504 | 0.4392 | 0.9 |
| 68 | 4.78 | 17.0 | 0.534 | 0.3870 | 1.0 |
| 69 | 4.84 | 16.9 | 0.481 | 0.4161 | 0.7 |
| 70 | 4.90 | 16.9 | 0.535 | 0.3532 | 1.0 |
| 71 | 4.96 | 16.9 | 0.456 | 0.3889 | 0.6 |
| 72 | 5.04 | 16.9 | 0.377 | 0.3585 | 0.7 |
| 73 | 5.10 | 16.9 | 0.452 | 0.3825 | 0.7 |
| 74 | 5.16 | 16.8 | 0.461 | 0.3930 | 0.7 |
| 75 | 5.21 | 16.8 | 0.608 | 0.3622 | 1.5 |
| 76 | 5.26 | 16.8 | 0.626 | 0.3553 | 1.5 |
| 77 | 5.31 | 16.8 | 0.525 | 0.3467 | 1.0 |
| 78 | 5.37 | 16.8 | 0.580 | 0.3469 | 1.3 |
| 79 | 5.42 | 16.7 | 0.462 | 0.3424 | 0.7 |
| 80 | 5.49 | 16.7 | 0.577 | 0.3351 | 1.4 |
| 81 | 5.54 | 16.7 | 0.597 | 0.3174 | 1.4 |
| 82 | 5.59 | 16.7 | 0.663 | 0.3243 | 2.1 |
| 83 | 5.64 | 16.6 | 0.600 | 0.3002 | 1.7 |
| 84 | 5.69 | 16.6 | 0.551 | 0.3354 | 1.2 |
| 85 | 5.75 | 16.6 | 0.614 | 0.3165 | 1.3 |
| 86 | 5.79 | 16.6 | 0.569 | 0.3251 | 1.2 |
| 87 | 5.85 | 16.6 | 0.464 | 0.3503 | 0.7 |
| 88 | 5.90 | 16.5 | 0.504 | 0.3565 | 0.9 |
| 89 | 5.98 | 16.5 | 0.524 | 0.3813 | 1.2 |
| 90 | 6.03 | 16.5 | 0.481 | 0.4034 | 0.8 |
| 91 | 6.11 | 16.5 | 0.469 | 0.3841 | 0.8 |
| 92 | 6.20 | 16.4 | 0.492 | 0.4119 | 0.7 |
| 93 | 6.26 | 16.4 | 0.499 | 0.4177 | 0.7 |
| 94 | 6.33 | 16.4 | 0.396 | 0.4419 | 0.4 |
| 95 | 6.42 | 16.3 | 0.536 | 0.4804 | 0.7 |
| 96 | 6.50 | 16.3 | 0.418 | 0.4808 | 0.4 |
| 97 | 6.57 | 16.3 | 0.638 | 0.4467 | 1.4 |
| 98 | 6.63 | 16.2 | 0.654 | 0.4389 | 3.0 |
| 99 | 6.72 | 16.2 | 0.726 | 0.4223 | 2.0 |
| 100 | 6.79 | 16.2 | 0.581 | 0.4024 | 1.3 |
| 101 | 6.85 | 16.1 | 0.516 | 0.4195 | 1.0 |
| 102 | 6.92 | 16.1 | 0.483 | 0.4364 | 0.7 |
| 103 | 7.00 | 16.1 | 0.423 | 0.4006 | 0.7 |
| 104 | 7.08 | 16.0 | 0.698 | 0.3549 | 1.9 |
| 105 | 7.14 | 16.0 | 0.597 | 0.3959 | 1.1 |
| 106 | 7.21 | 16.0 | 0.448 | 0.3868 | 0.6 |
| 107 | 7.26 | 15.9 | 0.435 | 0.4008 | 0.5 |
| 108 | 7.32 | 15.9 | 0.366 | 0.3829 | 0.4 |
| 109 | 7.39 | 15.9 | 0.501 | 0.4116 | 0.7 |
| 110 | 7.47 | 15.8 | 0.393 | 0.4317 | 0.5 |
| 111 | 7.56 | 15.8 | 0.408 | 0.4586 | 0.3 |
| 112 | 7.62 | 15.8 | 0.413 | 0.4661 | 0.4 |
| 113 | 7.69 | 15.7 | 0.361 | 0.4452 | 0.3 |
| 114 | 7.75 | 15.7 | 0.476 | 0.4363 | 0.6 |
| 115 | 7.81 | 15.7 | 0.453 | 0.4325 | 0.6 |
| 116 | 7.86 | 15.6 | 0.487 | 0.4445 | 0.6 |
| 117 | 7.93 | 15.6 | 0.562 | 0.4347 | 0.8 |
| 118 | 8.00 | 15.6 | 0.498 | 0.4402 | 0.7 |
| 119 | 8.08 | 15.5 | 0.558 | 0.4867 | 0.6 |
| 120 | 8.15 | 15.5 | 0.488 | 0.4848 | 0.5 |
| 121 | 8.22 | 15.4 | 0.581 | 0.4695 | 0.7 |
| 122 | 8.29 | 15.4 | 0.556 | 0.4845 | 0.7 |
| 123 | 8.36 | 15.4 | 0.691 | 0.4766 | 1.1 |
| 124 | 8.45 | 15.3 | 0.742 | 0.4708 | 1.5 |
| 125 | 8.52 | 15.3 | 0.649 | 0.4838 | 0.9 |
| 126 | 8.59 | 15.3 | 0.845 | 0.4676 | 1.6 |
| 127 | 8.66 | 15.2 | 0.816 | 0.4676 | 1.5 |
| 128 | 8.77 | 15.2 | 0.763 | 0.4796 | 1.1 |
| 129 | 8.86 | 15.1 | 0.920 | 0.4851 | 1.9 |
| 130 | 8.96 | 15.0 | 0.993 | 0.4771 | 2.1 |
| 131 | 9.09 | 15.0 | 0.904 | 0.4783 | 1.7 |
| 132 | 9.17 | 14.9 | 1.102 | 0.4600 | 2.7 |
| 133 | 9.28 | 14.9 | 1.056 | 0.4558 | 2.7 |
| 134 | 9.37 | 14.8 | 1.201 | 0.4673 | 2.8 |
| 135 | 9.50 | 14.7 | 1.014 | 0.4618 | 2.2 |
| 136 | 9.60 | 14.7 | 0.945 | 0.4757 | 1.8 |
| 137 | 9.70 | 14.6 | 0.869 | 0.4905 | 1.6 |
| 138 | 9.80 | 14.6 | 0.731 | 0.5158 | 1.0 |
| 139 | 9.90 | 14.5 | 0.591 | 0.5360 | 0.8 |
| 140 | 10.00 | 14.5 | 0.584 | 0.5359 | 0.6 |
| 141 | 10.08 | 14.4 | 0.508 | 0.5334 | 0.5 |
| 142 | 10.14 | 14.4 | 0.575 | 0.5233 | 0.7 |
| 143 | 10.23 | 14.3 | 0.566 | 0.5149 | 0.6 |
| 144 | 10.31 | 14.3 | 0.498 | 0.5234 | 0.5 |
| 145 | 10.39 | 14.2 | 0.616 | 0.5247 | 0.7 |
| 146 | 10.49 | 14.2 | 0.812 | 0.5432 | 1.2 |
| 147 | 10.59 | 14.1 | 0.886 | 0.5018 | 1.5 |
| 148 | 10.68 | 14.0 | 0.777 | 0.5356 | 1.1 |
| 149 | 10.78 | 14.0 | 0.703 | 0.5643 | 0.9 |
| 150 | 10.89 | 13.9 | 0.745 | 0.5692 | 1.0 |
| 151 | 10.99 | 13.9 | 0.780 | 0.5902 | 1.1 |
| 152 | 11.12 | 13.8 | 1.122 | 0.5918 | 2.1 |
| 153 | 11.23 | 13.7 | 0.932 | 0.6249 | 1.4 |
| 154 | 11.39 | 13.6 | 0.967 | 0.6508 | 1.4 |
| 155 | 11.57 | 13.5 | 0.645 | 0.6577 | 0.7 |
| 156 | 11.65 | 13.4 | 0.592 | 0.6585 | 0.6 |
| 157 | 11.73 | 13.4 | 0.520 | 0.6776 | 0.4 |
| 158 | 11.81 | 13.3 | 0.539 | 0.6741 | 0.4 |
| 159 | 11.95 | 13.2 | 0.895 | 0.6594 | 1.3 |
| 160 | 12.07 | 13.2 | 0.745 | 0.6433 | 0.8 |
| 161 | 12.19 | 13.1 | 0.880 | 0.6693 | 1.2 |
| 162 | 12.32 | 13.0 | 0.823 | 0.6290 | 1.1 |
| 163 | 12.46 | 12.9 | 1.208 | 0.6682 | 2.1 |
| 164 | 12.68 | 12.8 | 0.561 | 0.5426 | 0.5 |
| 165 | 12.83 | 12.7 | 0.615 | 0.5906 | 0.6 |
| 166 | 12.98 | 12.6 | 0.835 | 0.6560 | 0.9 |
| 167 | 13.22 | 12.4 | 0.918 | 0.6693 | 1.1 |
| 168 | 13.35 | 12.3 | 0.664 | 0.6558 | 0.5 |
| 169 | 13.43 | 12.3 | 0.896 | 0.7630 | 0.8 |
| 170 | 13.52 | 12.2 | 0.828 | 0.7831 | 0.7 |
| 171 | 13.65 | 12.1 | 0.844 | 0.9037 | 0.6 |
| 172 | 13.79 | 12.1 | 0.695 | 0.8566 | 0.4 |
| 173 | 13.92 | 12.0 | 0.523 | 0.7784 | 0.4 |
| 174 | 14.06 | 11.9 | 0.440 | 0.8138 | 0.2 |
| 175 | 14.23 | 11.8 | 0.497 | 0.7414 | 0.3 |
| 176 | 14.47 | 11.6 | 0.637 | 0.6771 | 0.4 |
| 177 | 14.85 | 11.4 | 0.560 | 0.6600 | 0.3 |
| 178 | 15.05 | 11.2 | 0.202 | 0.3736 | 0.1 |
| 179 | 15.37 | 11.0 | 0.558 | 0.4788 | 0.5 |
| 180 | 15.82 | 10.7 | 0.864 | 0.6532 | 0.8 |

The heat capacity comes to 2.85 MJ/(m³ K), and the last column to 0.202 W/(m K). The mean mode moves at 0.58 km/s. Weighted by the particle conductivity, the median speed is 1.08 km/s, the median lifetime 0.47 ps and the median mean free path 0.47 nm.

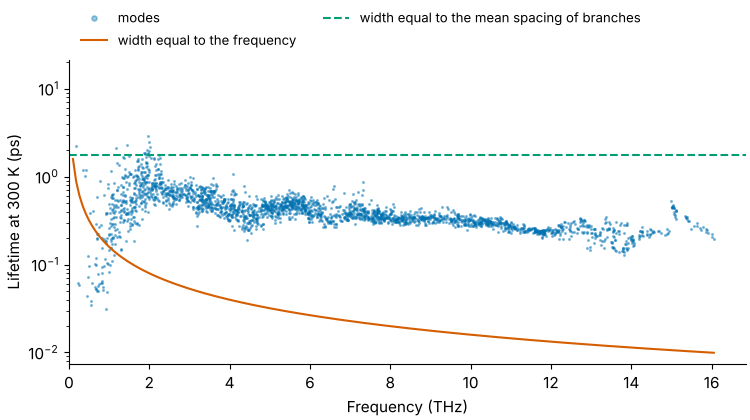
The lifetimes at 300 K of 2,500 modes of F1-3, picked at random from the mesh's distinct wave vectors. Modes below the dashed line overlap their neighbours, as do some above it where branches crowd. Below the solid line a mode would hardly oscillate, and 43 of those drawn lie there.

### The conductivity

Conductivities are in W/(m K). x, y and z are the Cartesian axes in which the conventional cell's unit vectors are a = (1.000, 0.000, 0.001), b = (−0.395, 0.919, 0.001), c = (−0.049, −0.251, 0.967).

| T (K) | xx | yy | zz | yz | xz | xy | Mean as particles | Mean between branches | Mean in total | Width ÷ frequency, capped at 100%, mean by heat capacity |
| --- | --- | --- | --- | --- | --- | --- | --- | --- | --- | --- |
| 50 | 0.612 | 1.058 | 0.284 | 0.022 | −0.008 | 0.234 | 0.424 | 0.227 | 0.651 | 5.5% |
| 100 | 0.891 | 1.443 | 0.394 | 0.030 | −0.024 | 0.307 | 0.383 | 0.527 | 0.909 | 6.2% |
| 150 | 1.028 | 1.532 | 0.488 | 0.035 | −0.033 | 0.287 | 0.323 | 0.693 | 1.016 | 7.2% |
| 200 | 1.075 | 1.513 | 0.544 | 0.037 | −0.038 | 0.252 | 0.272 | 0.772 | 1.044 | 8.4% |
| 300 | 1.066 | 1.403 | 0.597 | 0.037 | −0.042 | 0.196 | 0.202 | 0.820 | 1.022 | 11.0% |
| 400 | 1.024 | 1.296 | 0.617 | 0.036 | −0.043 | 0.159 | 0.158 | 0.821 | 0.979 | 13.6% |
| 500 | 0.982 | 1.207 | 0.625 | 0.035 | −0.043 | 0.133 | 0.129 | 0.809 | 0.938 | 16.2% |
| 600 | 0.943 | 1.136 | 0.629 | 0.033 | −0.043 | 0.114 | 0.109 | 0.794 | 0.903 | 18.8% |
| 750 | 0.894 | 1.051 | 0.629 | 0.031 | −0.042 | 0.094 | 0.088 | 0.770 | 0.858 | 22.5% |
| 900 | 0.853 | 0.984 | 0.626 | 0.030 | −0.042 | 0.079 | 0.074 | 0.748 | 0.821 | 26.2% |

At 300 K the principal values are 0.589, 0.983 and 1.49, and the terms between branches give 80% of the mean. From 300 to 600 K the mean goes as T to the power −0.18, where particles with a classical heat capacity would give −1. The value at 50 K hangs on few modes, and is the least sure.

With the heat capacity C, the mean conductivity gives the diffusivity κ/C, which sets how fast a change of temperature spreads, and the effusivity √(κC), which sets how much heat a surface takes up.

| T (K) | κ (W/(m K)) | C (MJ/(m³ K)) | Diffusivity (mm²/s) | Effusivity (W √s/(m² K)) |
| --- | --- | --- | --- | --- |
| 100 | 0.909 | 1.65 | 0.553 | 1220 |
| 300 | 1.02 | 2.85 | 0.358 | 1710 |
| 600 | 0.903 | 3.11 | 0.291 | 1670 |

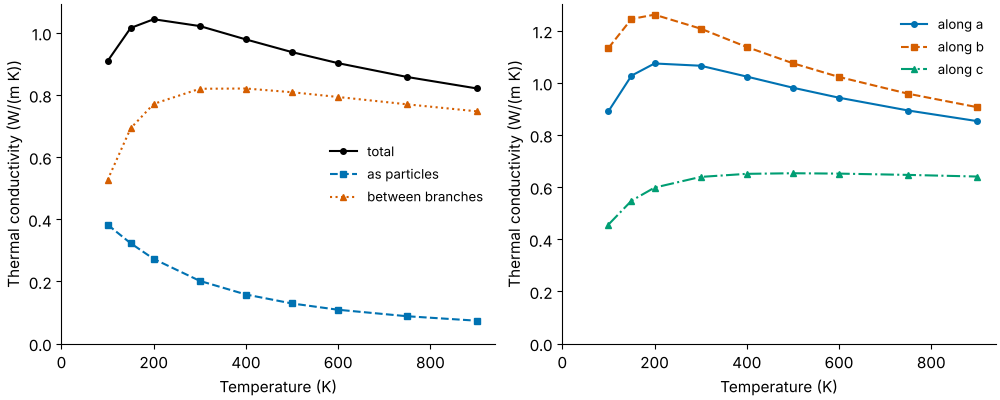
The lattice's thermal conductivity of F1-3, from the first run (on a mesh, with Lorentzian lines), as the mean over directions with its two parts (left), and in total along the conventional cell's axes (right).

### Which phonons carry it

| Frequency (THz) | Particle conductivity at 300 K (mW/(m K)) |
| --- | --- |
| 0.00 to 0.81 | 7.6 |
| 0.81 to 1.61 | 10.6 |
| 1.61 to 2.42 | 21.4 |
| 2.42 to 3.22 | 23.8 |
| 3.22 to 4.03 | 14.9 |
| 4.03 to 4.83 | 11.1 |
| 4.83 to 5.64 | 13.8 |
| 5.64 to 6.44 | 13.0 |
| 6.44 to 7.25 | 14.4 |
| 7.25 to 8.05 | 6.4 |
| 8.05 to 8.86 | 10.6 |
| 8.86 to 9.66 | 18.0 |
| 9.66 to 10.47 | 7.1 |
| 10.47 to 11.27 | 9.0 |
| 11.27 to 12.08 | 6.0 |
| 12.08 to 12.88 | 5.6 |
| 12.88 to 13.69 | 4.7 |
| 13.69 to 14.49 | 1.8 |
| 14.49 to 15.30 | 0.7 |
| 15.30 to 16.10 | 1.2 |

| Mean free path up to (nm) | Share of the particle conductivity |
| --- | --- |
| 0.060 | 0.2% |
| 0.12 | 2.6% |
| 0.24 | 17.0% |
| 0.48 | 50.9% |
| 0.96 | 81.8% |
| 1.9 | 98.2% |

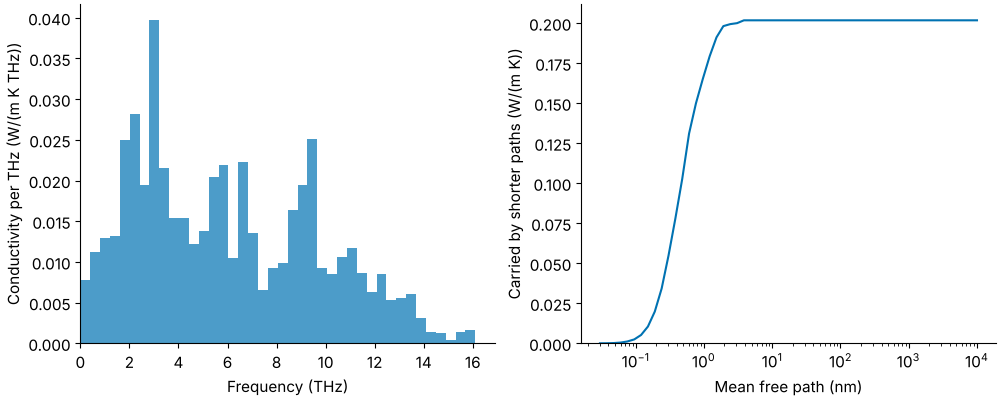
Which phonons of F1-3 carry the particle part of the conductivity at 300 K, by frequency (left) and accumulated over mean free path (right). Half of it comes from under 5.6 THz, and half from paths shorter than 0.47 nm.

Walls a distance L apart add a rate of about v/L to each mode. This is the mean conductivity with them, taking the terms between branches as unchanged, beside that of an isotopically pure crystal.

| T (K) | Large crystal | L = 10 nm | L = 30 nm | L = 100 nm | L = 1,000 nm | No isotopes |
| --- | --- | --- | --- | --- | --- | --- |
| 100 | 0.909 | 0.843 | 0.883 | 0.901 | 0.908 | 0.914 |
| 300 | 1.02 | 1.01 | 1.02 | 1.02 | 1.02 | 1.02 |
| 600 | 0.903 | 0.899 | 0.901 | 0.902 | 0.902 | 0.903 |

### Convergence

At 300 K, as means over directions in W/(m K):

| Run | Wave vectors | Range of the constants (Å) | As particles | Between branches | Total |
| --- | --- | --- | --- | --- | --- |
| Main | 60 | 5.05 | 0.202 | 0.820 | 1.022 |
| Coarser mesh | 24 | 5.05 | 0.192 | 0.823 | 1.015 |
| Coarser mesh and shorter range | 24 | 4.14 | 0.192 | 0.824 | 1.016 |

The potential was tested against r²SCAN+rVV10 in a cell of 60 atoms of F1-3, at rest and with every atom moved at random by about 0.06 Å along each axis, one way and then the opposite way. The part of the forces that changes sign is harmonic, and the part that keeps its sign is anharmonic.

| Part | DFT's rms force (eV/Å) | The potential's over DFT's, by least squares | Rms miss |
| --- | --- | --- | --- |
| Harmonic | 0.6057 | 1.00 | 5% |
| Anharmonic | 0.1529 | 1.01 | 4% |

The runs' differences give an error bar on the mean at 300 K. Where the finer mesh gives more, what a mesh misses is taken to go as its spacing. The particle part goes as the harmonic constants to the power 3.5, over the square of the cubic ones, and the coherence roughly as the root of the harmonic ones. Scaling each set to match DFT's forces gives the last two rows.

| Source | Arithmetic | Change (W/(m K)) |
| --- | --- | --- |
| Mesh, carried on to an endless one | (1.022 − 1.015)/(∛(60/24) − 1) | 0.020 |
| Range of the constants | 1.016 − 1.015 | 0.001 |
| The potential against DFT, in the particle part | 0.202 × (1.01²/1.00^3.5 − 1) | 0.004 |
| The potential against DFT, in the coherence | 0.820 × (1/√1.00 − 1) | 0.000 |

The root of the sum of their squares is 0.020 W/(m K).

A finite mesh misses the longest sound waves, and relaxation times treat collisions that keep the crystal momentum as if they resisted the flow. Both tend to make the value too low, and leaving out four-phonon scattering and defects makes it too high.

## The polymorph's values

At 300 K the mean is 1.02 ± 0.02 W/(m K). That bar is the mean's alone, and covers the mesh and the range of the third-order constants, and the potential's difference from DFT. It doesn't cover the harmonic supercell's size, four-phonon scattering, the shift of frequencies with temperature or defects, which may matter more.

At 300 K F1-3 conducts 1.07, 1.21 and 0.639 W/(m K) along its conventional axes a, b and c. Half of its particle part comes from mean free paths under 0.47 nm, and grains of 30 nm would bring the mean down to 1.02 W/(m K).

In F1-3 the modes' widths at 300 K average 11% of their frequencies, counting none as over 100%, and modes wider than their frequency hold 2.0% of the heat capacity. The theory takes the widths to be small, so the value is far rougher than its bar. With the force constants interpolated between the supercell's own wave vectors, F1-3 has imaginary modes down to 0.24i THz, which are left out of any sum that meets them. At q = (1/2, 0, 1/2) in the conventional cell's reciprocal axes, interpolation gives 0.24i THz, and a supercell that holds that wave vector gives 0.22i THz. So the potential has a weak instability there, and values that hang on the lowest modes are unsure. In F1-3 41% of the rms force at 300 K isn't harmonic, so its values at that temperature and above are rough. No separate long-range electric term is added to the phonons, so the splitting of longitudinal from transverse optical modes is missing at Γ and rough near it. The values are for a perfect crystal, and assume that the phase survives at each temperature.




Further known sources of error: the mesh of k-points or wave vectors.